# Adsorption of small molecules: MgGa2Ge20, polymorph F1

MgGa2Ge20 is treated as an alloy, with no charges.

## Set-up

The slabs are cut from F1-1, the ordering of polymorph F1 that stands for the most weight at 300 K, 98%. Its indices are those of the surface energies.

The adsorption energy is E = E_both − E_slab − E_molecule, which is negative where the molecule binds. It bears on how the crystal takes to air, and on its use as a sensor or a catalyst.

The face is (001), on its best cut. It is the upper side of the (001) slab, whose other side differs and isn't searched. It is in a slab of 92 atoms whose surface cell is 8.11 by 8.11 Å at 60.0°, with one molecule in it. The sites are searched in PET-MAD, an open machine-learned potential trained on r²SCAN, with the D3 dispersion correction added. In each try the molecule is turned at random, lowered at a random place until it touches, and relaxed together with 16 of the slab's atoms. Those over 4 Å under the top are held. Water is also started split, as OH and H. A molecule counts as split if its own bonds have changed. After each try the molecule is taken away and the face relaxed again. If that lies over 0.05 eV under the clean face, the molecule has also set off a change of the face, and E_slab is the changed face's energy. A try doesn't count if it gains over 6 eV, if it only swaps an H with the slab, or if the molecule or a piece of it ends over 4.5 Å from the slab.

## The search

PET-MAD returned −442.8141 eV for the clean slab, and the following for the molecules alone.

| Molecule | Energy (eV) | Bonds (Å) |
| --- | --- | --- |
| H₂O | −15.3019 | O–H 0.96, O–H 0.96 |
| CO₂ | −24.7570 | C–O 1.16, C–O 1.16 |
| CO | −16.0395 | O–C 1.13 |
| NH₃ | −20.7768 | N–H 1.01, N–H 1.01, N–H 1.01 |

### H₂O

The contacts are the shortest distance from each of the molecule's elements to the slab, and name the molecule's atom first. The height is its mean above the face's outermost atom.

| Started | Ended | Energy (eV) | E_slab (eV) | Adsorption energy (eV) | Its bonds (Å) | Closest contacts (Å) | Height (Å) | Face's largest move (Å) | Counts |
| --- | --- | --- | --- | --- | --- | --- | --- | --- | --- |
| split | split | −459.5731 | −442.8141 | −1.457 | O–H 0.96 | H–Ga 1.54, O–Ga 1.80 | 1.40 | 0.35 | yes |
| split | split | −459.5651 | −442.8141 | −1.449 | O–H 0.96 | H–Ga 1.54, O–Ga 1.80 | 1.39 | 0.34 | yes |
| split | split | −459.5637 | −442.8141 | −1.448 | O–H 0.96 | H–Ga 1.54, O–Ga 1.81 | 1.39 | 0.34 | yes |
| split | split | −459.5634 | −442.8141 | −1.447 | O–H 0.96 | H–Ga 1.54, O–Ga 1.81 | 1.40 | 0.35 | yes |
| split | split | −459.5585 | −442.8141 | −1.442 | O–H 0.96 | H–Ga 1.54, O–Ga 1.81 | 1.39 | 0.34 | yes |
| split | split | −459.5582 | −442.8141 | −1.442 | O–H 0.96 | H–Ga 1.54, O–Ga 1.81 | 1.39 | 0.34 | yes |
| split | split | −459.5553 | −442.8141 | −1.439 | O–H 0.96 | H–Ga 1.54, O–Ga 1.80 | 1.40 | 0.34 | yes |
| split | split | −459.5493 | −442.8141 | −1.433 | O–H 0.96 | H–Ga 1.54, O–Ga 1.81 | 1.39 | 0.33 | yes |
| split | split | −459.0922 | −442.8141 | −0.976 | O–H 0.96 | H–Ga 1.54, O–Ga 1.97 | 0.88 | 1.30 | yes |
| whole | whole | −459.0158 | −442.8141 | −0.900 | O–H 0.97, O–H 0.98 | O–Ga 2.10, H–Ga 2.52 | 1.43 | 0.59 | yes |
| whole | whole | −459.0157 | −442.8141 | −0.900 | O–H 0.97, O–H 0.98 | O–Ga 2.10, H–Ga 2.52 | 1.43 | 0.59 | yes |
| whole | whole | −459.0143 | −442.8141 | −0.898 | O–H 0.98, O–H 0.98 | O–Ga 2.10, H–Ga 2.52 | 1.35 | 0.57 | yes |
| whole | whole | −459.0104 | −442.8141 | −0.894 | O–H 0.97, O–H 0.98 | O–Ga 2.10, H–Ga 2.52 | 1.46 | 0.60 | yes |
| whole | whole | −459.0089 | −442.8141 | −0.893 | O–H 0.97, O–H 0.98 | O–Ga 2.10, H–Ga 2.52 | 1.41 | 0.58 | yes |
| whole | whole | −459.0087 | −442.8141 | −0.893 | O–H 0.97, O–H 0.98 | O–Ga 2.10, H–Ga 2.52 | 1.44 | 0.59 | yes |
| whole | whole | −459.0080 | −442.8141 | −0.892 | O–H 0.97, O–H 0.98 | O–Ga 2.10, H–Ga 2.52 | 1.45 | 0.59 | yes |
| whole | whole | −459.0079 | −442.8141 | −0.892 | O–H 0.98, O–H 0.98 | O–Ga 2.10, H–Ga 2.52 | 1.37 | 0.57 | yes |
| whole | whole | −459.0058 | −442.8141 | −0.890 | O–H 0.97, O–H 0.97 | O–Ga 2.10, H–Ga 2.53 | 1.48 | 0.60 | yes |
| whole | whole | −459.0037 | −442.8141 | −0.888 | O–H 0.97, O–H 0.98 | O–Ga 2.10, H–Ga 2.52 | 1.46 | 0.61 | yes |
| whole | whole | −459.0024 | −442.8141 | −0.886 | O–H 0.97, O–H 0.98 | O–Ga 2.10, H–Ga 2.52 | 1.44 | 0.59 | yes |
| whole | whole | −459.0000 | −442.8141 | −0.884 | O–H 0.97, O–H 0.98 | O–Ga 2.10, H–Ga 2.52 | 1.42 | 0.59 | yes |
| whole | whole | −458.9997 | −442.8141 | −0.884 | O–H 0.97, O–H 0.98 | O–Ga 2.10, H–Ga 2.52 | 1.41 | 0.58 | yes |
| split | split | −458.9754 | −442.8141 | −0.859 | O–H 0.97 | H–Ga 1.55, O–Ga 1.94 | 0.77 | 1.68 | yes |
| split | split | −459.0292 | −442.9783 | −0.749 | O–H 0.96 | H–Ge 1.53, O–Ga 1.83 | 1.33 | 1.54 | yes |
| split | split | −458.6397 | −442.8141 | −0.524 | O–H 0.96 | H–Ge 1.61, O–Ga 1.80 | 0.70 | 2.42 | yes |
| whole | whole | −458.2730 | −442.8141 | −0.157 | O–H 0.97, O–H 0.97 | H–Ga 2.59, O–Ga 3.46 | 2.30 | 0.07 | yes |
| split | split | −458.0481 | −442.8141 | 0.068 | O–H 0.96 | H–Ge 1.64, O–Ga 1.79 | 0.62 | 0.56 | yes |
| split | split | −458.0388 | −442.8141 | 0.077 | O–H 0.96 | H–Ge 1.65, O–Ga 1.79 | 0.62 | 0.55 | yes |

### CO₂

| Started | Ended | Energy (eV) | E_slab (eV) | Adsorption energy (eV) | Its bonds (Å) | Closest contacts (Å) | Height (Å) | Face's largest move (Å) | Counts |
| --- | --- | --- | --- | --- | --- | --- | --- | --- | --- |
| whole | whole | −467.9241 | −442.8141 | −0.353 | C–O 1.15, C–O 1.17 | O–Ga 2.45, C–Ga 3.26 | 2.27 | 0.68 | yes |
| whole | whole | −467.9218 | −442.8141 | −0.351 | C–O 1.15, C–O 1.17 | O–Ga 2.46, C–Ga 3.27 | 2.34 | 0.68 | yes |
| whole | whole | −467.9181 | −442.8141 | −0.347 | C–O 1.15, C–O 1.17 | O–Ga 2.47, C–Ga 3.34 | 2.37 | 0.67 | yes |
| whole | whole | −467.9177 | −442.8141 | −0.347 | C–O 1.15, C–O 1.17 | O–Ga 2.48, C–Ga 3.35 | 2.39 | 0.67 | yes |
| whole | whole | −467.9173 | −442.8141 | −0.346 | C–O 1.15, C–O 1.17 | O–Ga 2.45, C–Ga 3.28 | 2.36 | 0.69 | yes |
| whole | whole | −467.9156 | −442.8141 | −0.345 | C–O 1.15, C–O 1.17 | O–Ga 2.48, C–Ga 3.34 | 2.32 | 0.68 | yes |
| whole | whole | −467.9107 | −442.8141 | −0.340 | C–O 1.15, C–O 1.17 | O–Ga 2.43, C–Ga 3.37 | 2.49 | 0.69 | yes |
| whole | whole | −467.9105 | −442.8141 | −0.339 | C–O 1.15, C–O 1.17 | O–Ga 2.44, C–Ga 3.40 | 2.50 | 0.68 | yes |
| whole | whole | −467.9088 | −442.8141 | −0.338 | C–O 1.15, C–O 1.17 | O–Ga 2.44, C–Ga 3.31 | 2.36 | 0.69 | yes |
| whole | whole | −467.9087 | −442.8141 | −0.338 | C–O 1.15, C–O 1.17 | O–Ga 2.43, C–Ga 3.34 | 2.48 | 0.70 | yes |
| whole | whole | −467.9015 | −442.8141 | −0.330 | C–O 1.15, C–O 1.17 | O–Ga 2.47, C–Ga 3.27 | 2.24 | 0.69 | yes |
| whole | whole | −467.8315 | −442.8141 | −0.260 | C–O 1.16, C–O 1.17 | O–Ga 2.64, C–Ga 3.32 | 2.01 | 0.60 | yes |
| whole | whole | −467.7275 | −442.8141 | −0.156 | C–O 1.16, C–O 1.16 | C–Ga 3.72, O–Ga 3.73 | 3.10 | 0.58 | yes |
| whole | whole | −467.7231 | −442.8141 | −0.152 | C–O 1.16, C–O 1.16 | O–Ga 3.76, C–Ga 3.77 | 3.08 | 0.62 | yes |

### CO

| Started | Ended | Energy (eV) | E_slab (eV) | Adsorption energy (eV) | Its bonds (Å) | Closest contacts (Å) | Height (Å) | Face's largest move (Å) | Counts |
| --- | --- | --- | --- | --- | --- | --- | --- | --- | --- |
| whole | whole | −459.5383 | −442.8141 | −0.685 | O–C 1.17 | C–Ga 2.20, O–Ga 3.08 | 1.80 | 0.95 | yes |
| whole | whole | −459.5378 | −442.8141 | −0.684 | O–C 1.17 | C–Ga 2.20, O–Ga 3.08 | 1.79 | 0.94 | yes |
| whole | whole | −459.5276 | −442.8141 | −0.674 | O–C 1.17 | C–Ga 2.20, O–Ga 3.08 | 1.78 | 0.93 | yes |
| whole | whole | −459.5275 | −442.8141 | −0.674 | O–C 1.17 | C–Ga 2.21, O–Ga 3.08 | 1.80 | 0.93 | yes |
| whole | whole | −459.4598 | −442.8141 | −0.606 | O–C 1.13 | C–Ga 2.04, O–Ga 3.17 | 1.87 | 0.60 | yes |
| whole | whole | −459.4596 | −442.8141 | −0.606 | O–C 1.13 | C–Ga 2.04, O–Ga 3.17 | 1.88 | 0.60 | yes |
| whole | whole | −459.4591 | −442.8141 | −0.606 | O–C 1.13 | C–Ga 2.04, O–Ga 3.17 | 1.87 | 0.59 | yes |
| whole | whole | −459.4589 | −442.8141 | −0.605 | O–C 1.13 | C–Ga 2.04, O–Ga 3.17 | 1.87 | 0.59 | yes |
| whole | whole | −459.4572 | −442.8141 | −0.604 | O–C 1.13 | C–Ga 2.04, O–Ga 3.17 | 1.87 | 0.59 | yes |
| whole | whole | −459.4570 | −442.8141 | −0.603 | O–C 1.13 | C–Ga 2.04, O–Ga 3.17 | 1.88 | 0.60 | yes |
| whole | whole | −459.4569 | −442.8141 | −0.603 | O–C 1.13 | C–Ga 2.04, O–Ga 3.17 | 1.87 | 0.59 | yes |
| whole | whole | −459.5341 | −442.9802 | −0.515 | O–C 1.17 | C–Ga 2.21, O–Ga 3.08 | 1.81 | 0.94 | yes |
| whole | whole | −458.9266 | −442.8141 | −0.073 | O–C 1.13 | O–Ga 2.93, C–Ga 3.55 | 2.25 | 0.67 | yes |
| whole | whole | −458.9033 | −442.8141 | −0.050 | O–C 1.13 | C–Ga 3.16, O–Ga 3.43 | 2.34 | 0.63 | yes |

### NH₃

| Started | Ended | Energy (eV) | E_slab (eV) | Adsorption energy (eV) | Its bonds (Å) | Closest contacts (Å) | Height (Å) | Face's largest move (Å) | Counts |
| --- | --- | --- | --- | --- | --- | --- | --- | --- | --- |
| whole | whole | −465.0240 | −442.8141 | −1.433 | N–H 1.02, N–H 1.02, N–H 1.02 | N–Ga 2.06, H–Ga 2.59 | 1.67 | 0.57 | yes |
| whole | whole | −465.0240 | −442.8141 | −1.433 | N–H 1.02, N–H 1.02, N–H 1.02 | N–Ga 2.06, H–Ga 2.59 | 1.68 | 0.56 | yes |
| whole | whole | −465.0240 | −442.8141 | −1.433 | N–H 1.02, N–H 1.02, N–H 1.02 | N–Ga 2.06, H–Ga 2.59 | 1.67 | 0.57 | yes |
| whole | whole | −465.0239 | −442.8141 | −1.433 | N–H 1.02, N–H 1.02, N–H 1.02 | N–Ga 2.06, H–Ga 2.59 | 1.66 | 0.56 | yes |
| whole | whole | −465.0236 | −442.8141 | −1.433 | N–H 1.02, N–H 1.02, N–H 1.02 | N–Ga 2.06, H–Ga 2.59 | 1.67 | 0.56 | yes |
| whole | whole | −465.0233 | −442.8141 | −1.432 | N–H 1.02, N–H 1.02, N–H 1.02 | N–Ga 2.06, H–Ga 2.59 | 1.68 | 0.56 | yes, though still falling |
| whole | whole | −465.0228 | −442.8141 | −1.432 | N–H 1.02, N–H 1.02, N–H 1.02 | N–Ga 2.06, H–Ga 2.59 | 1.67 | 0.56 | yes |
| whole | whole | −465.0222 | −442.8141 | −1.431 | N–H 1.02, N–H 1.02, N–H 1.02 | N–Ga 2.06, H–Ga 2.58 | 1.68 | 0.56 | yes |
| whole | whole | −465.0222 | −442.8141 | −1.431 | N–H 1.02, N–H 1.02, N–H 1.02 | N–Ga 2.06, H–Ga 2.59 | 1.67 | 0.56 | yes |
| whole | whole | −465.0201 | −442.8141 | −1.429 | N–H 1.02, N–H 1.02, N–H 1.02 | N–Ga 2.06, H–Ga 2.57 | 1.66 | 0.56 | yes |
| whole | whole | −465.0023 | −442.8141 | −1.411 | N–H 1.02, N–H 1.02, N–H 1.02 | N–Ga 2.07, H–Ga 2.59 | 1.68 | 0.56 | yes |
| whole | whole | −464.9988 | −442.8141 | −1.408 | N–H 1.02, N–H 1.02, N–H 1.02 | N–Ga 2.07, H–Ga 2.60 | 1.68 | 0.55 | yes |
| whole | whole | −464.8468 | −442.9801 | −1.090 | N–H 1.02, N–H 1.02, N–H 1.02 | N–Ga 2.10, H–Ga 2.62 | 1.11 | 1.61 | yes |
| whole | whole | −463.7907 | −442.8141 | −0.200 | N–H 1.01, N–H 1.02, N–H 1.02 | H–Ga 2.69, N–Ga 3.53 | 2.34 | 0.11 | yes |

For the most strongly bound try, H₂O, split, E = −459.5731 − (−442.8141) − (−15.3019) = −1.457 eV. The whole search took 9 minutes on a machine with 60 CPU cores.

## Result

| Molecule | PET-MAD (eV) | Closest contacts (Å) |
| --- | --- | --- |
| H₂O, split | −1.46 | H–Ga 1.54, O–Ga 1.80 |
| NH₃ | −1.43 | N–Ga 2.06, H–Ga 2.59 |
| H₂O | −0.90 | O–Ga 2.10, H–Ga 2.52 |
| CO | −0.68 | C–Ga 2.20, O–Ga 3.08 |
| CO₂ | −0.35 | O–Ga 2.45, C–Ga 3.26 |

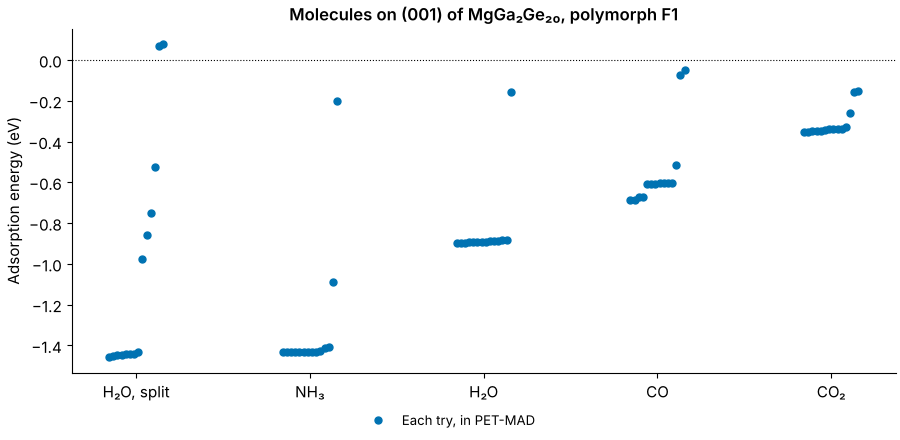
The adsorption energy at the end of each try that counts. Below zero the molecule is bound.

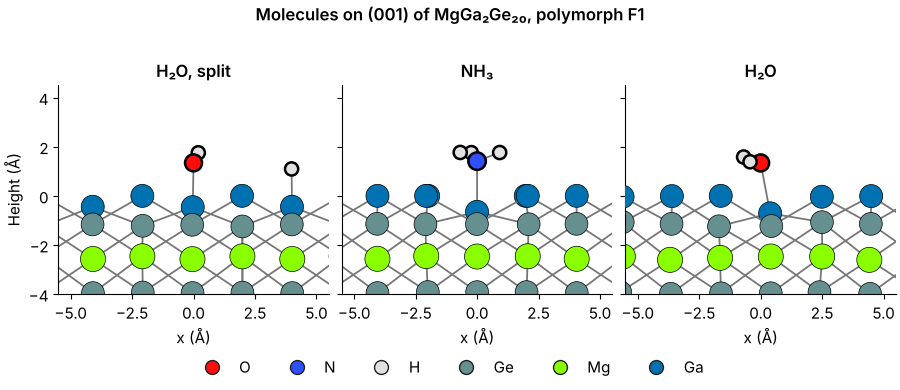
The geometries of the most strongly bound molecules in PET-MAD, seen along y, with a slice of the slab 7.2 Å deep. The molecule's atoms have heavy outlines and are drawn in front, and heights are from the face's outermost atom, which can lie outside the slice.

## Limits

These are static energies at 0 K for one molecule in each cell, with no zero-point energy or entropy. No barrier to splitting was calculated, and a search from random starts can miss the lowest site. Molecules with a spin, such as O₂, were left out, as PET-MAD has none. CO₂ was only started straight, and its lowest try stayed nearly so. Bent and bonded to the face, it might bind far more strongly. No try has a value in DFT, so these have no error bar.

## Warnings and later runs

These are from the report's output for this calculation, and apply here too.

PET-MAD usually overbinds CO₂. On other faces, DFT bound it more weakly in 95% of 257 checks, by a median of 0.15 eV, or 28%.
